# Compression and biaxial strain: Se4Si3Cl4, polymorph S1

The nominal charges in Se4Si3Cl4 are Se +4, Si -4 and Cl -1.

## Compression and biaxial strain of Se4Si3Cl4, polymorph S1

The elastic constants hold for small strains. These calculations go further, to see how the crystal stiffens under pressure, which of its bonds give way, and what it would cost to hold it to a substrate. They also follow its gap.

### The set-up

The settings and the unstrained structure are those of the elastic constants: VASP with plane waves up to 600 eV and r²SCAN+rVV10, in a cell of 22 atoms with a 3×2×2 k-mesh. There is no spin polarisation or spin–orbit coupling. Normal stresses first have the finite basis's offset taken off, which the strained cells put at 0.017 GPa, with tension positive, times the unstrained volume over the cell's own. The unstrained cell keeps a stress of -0.006 -0.010 -0.004 0.002 -0.007 0.005 GPa, with tension positive and in the order xx, yy, zz, yz, xz, xy. All pressures, stresses and energies here are counted from the unstrained cell's. A gap is the least over the k-mesh and the two k-points at which an earlier k-mesh had its band edges, so an edge that moved elsewhere, or to another k-point that was equivalent before the strain, would be missed. The k-points are in the calculated cell's reciprocal vectors. A relaxation starts from a guess in the open learned potential PET-OMat, as far as that stays near the start, and DFT takes it to forces under 10 meV/Å, or 20 after eight points. One that doesn't get there may end by repeating its best geometry. For each point the listings have VASP's last cycle, its energy in eV and its stress, and then the largest force. The stress is in kbar, in the order xx, yy, zz, xy, yz, zx, and is positive in compression, so a tenth of the mean of the first three is a pressure in GPa. The unstrained cell's last point was:

```
DAV:   5    -0.232160649671E+03   -0.45820E-08   -0.14121E-08   696   0.387E-04
   1 F= -.23216065E+03 E0= -.23216065E+03  d E =-.272630E-22
  in kB      -0.10393    -0.06979    -0.13047    -0.05345    -0.01793     0.07407
```

The levels, in eV, are:

```
on the mesh  k = 0.3333 0.5000 0.5000  highest filled 1.3696  lowest empty 4.8031
on the mesh  k = 0.0000 0.0000 0.5000  highest filled 1.3002  lowest empty 4.3639
at an edge   k = 0.2500 0.3333 0.5000  highest filled 1.3242  lowest empty 4.6663
at an edge   k = 0.5000 0.0000 0.0000  highest filled 1.1584  lowest empty 4.3222
```

The gap is 4.3222 − 1.3696 = 2.9526 eV.

### Under pressure

At each pressure the cell and the atoms relax to the least enthalpy, E + PV. The cell keeps its atoms and whatever symmetry it has, so a transition that needs a larger or less symmetric one would not show. Space groups are those found within 0.01 Å.

At a target of -0.50 GPa the points were:

```
point 1
DAV:  10    -0.232122919766E+03    0.28309E-06   -0.78820E-06  1488   0.814E-03
   1 F= -.23212292E+03 E0= -.23212292E+03  d E =-.638125E-16
  in kB      -4.03527    -4.38482    -3.97600    -0.03224    -0.08136     0.29919
  largest force 13.3 meV/Å
point 2
DAV:   9    -0.232108956063E+03    0.40229E-06   -0.21671E-06  1248   0.481E-03
   1 F= -.23210896E+03 E0= -.23210896E+03  d E =-.974863E-17
  in kB      -4.95367    -4.91808    -4.73308    -0.04824    -0.00329     0.08121
  largest force 3.6 meV/Å
point 3
DAV:   9    -0.232098339422E+03    0.17468E-06   -0.15049E-06  1024   0.411E-03
   1 F= -.23209834E+03 E0= -.23209834E+03  d E =-.148476E-17
  in kB      -5.10560    -5.09455    -5.07132    -0.04272     0.01423     0.10378
  largest force 3.9 meV/Å
```

The last point's cell, positions and forces are:

```
  volume of cell :      644.63
      direct lattice vectors                 reciprocal lattice vectors
    -6.241254403 -0.003126816 -0.011960372    -0.160217678  0.000033525 -0.003412747
    -0.001713902 -8.171242204  0.000192058     0.000095259 -0.122380850 -0.017714470
    -0.269614098 -1.829768796 12.639552989    -0.000151610  0.000001891  0.079113762

 POSITION                                       TOTAL-FORCE (eV/Angst)
 -----------------------------------------------------------------------------------
     -2.06777     -4.64534      5.58624        -0.000792      0.000858     -0.002994
     -5.19010     -2.77994      5.58326        -0.000073     -0.000725     -0.003173
     -3.73064     -4.61116     11.90907        -0.000313      0.000253     -0.001611
     -5.64849     -6.89764      0.87940         0.000182     -0.000727      0.000308
     -1.05325     -6.86398      7.21388         0.001285     -0.000157      0.002526
     -4.17208     -8.73240      7.20451         0.000792      0.000811      0.002846
     -6.01608     -8.74106     11.49743        -0.000728      0.001550     -0.001226
     -2.80039     -2.96838     11.17702         0.000728     -0.000075     -0.001036
     -0.31457     -5.22612      1.59152        -0.000809     -0.000222      0.000098
     -5.66683     -4.59851     11.32299        -0.000242     -0.001421     -0.000196
     -2.82406     -6.27913     11.20703         0.000472      0.000252      0.000486
     -3.71165     -6.90723      1.46325        -0.000010      0.000784      0.000200
     -0.33330     -0.36580      1.62698        -0.000540     -0.000157      0.000657
     -3.36554     -2.77130      1.29118         0.000629     -0.001065      0.001401
     -1.24146     -6.68272      4.94584        -0.000470      0.001194     -0.000701
     -4.35015     -0.75164      4.93411        -0.000631     -0.001206     -0.001411
     -1.87964     -4.82657      7.85432         0.000528     -0.001041      0.000780
     -5.01021     -2.58947      7.85346         0.000603      0.001048      0.001460
     -2.05919     -8.71244      8.09400        -0.000097      0.000080     -0.000818
     -5.17909     -6.88482      8.08145        -0.000172     -0.000311     -0.002475
     -4.18296     -4.62727      4.70594        -0.000006      0.000008      0.003882
     -1.06178     -2.79690      4.70604        -0.000336      0.000270      0.000997
 -----------------------------------------------------------------------------------
    total drift:                               -0.003882      0.000215      0.000771
```

The levels, in eV, are:

```
on the mesh  k = 0.3333 0.5000 0.5000  highest filled 0.8644  lowest empty 4.3033
on the mesh  k = 0.0000 0.0000 0.5000  highest filled 0.7686  lowest empty 3.9087
at an edge   k = 0.2500 0.3333 0.5000  highest filled 0.8101  lowest empty 4.1871
at an edge   k = 0.5000 0.0000 0.0000  highest filled 0.6543  lowest empty 3.8964
```

The gap is 3.8964 − 0.8644 = 3.0320 eV.

At a target of 0.50 GPa the points were:

```
point 1
DAV:  10    -0.232131491784E+03    0.80586E-06   -0.35230E-06  1368   0.678E-03
   1 F= -.23213149E+03 E0= -.23213149E+03  d E =-.140730E-18
  in kB       4.22682     4.49410     4.04487    -0.08748     0.00961    -0.06271
  largest force 14.9 meV/Å
point 2
DAV:   9    -0.232126959258E+03   -0.99611E-07   -0.28967E-07   888   0.206E-03
   1 F= -.23212696E+03 E0= -.23212696E+03  d E =-.256642E-14
  in kB       4.89774     4.93723     4.84839    -0.04511    -0.02779     0.09996
  largest force 3.6 meV/Å
```

The last point's cell, positions and forces are:

```
  volume of cell :      585.20
      direct lattice vectors                 reciprocal lattice vectors
    -6.165990494 -0.000032503 -0.005898873    -0.162176378 -0.000054255 -0.003728779
     0.002226331 -7.872029520  0.017710926     0.000018708 -0.127074461 -0.018855374
    -0.276686715 -1.789512333 12.060017260    -0.000079352  0.000186591  0.082944487

 POSITION                                       TOTAL-FORCE (eV/Angst)
 -----------------------------------------------------------------------------------
     -2.08377     -4.48944      5.28617        -0.002843      0.000982      0.000354
     -5.17110     -2.69278      5.28511        -0.002060     -0.000820     -0.000340
     -3.70934     -4.44994     11.40619         0.000163     -0.000332     -0.000738
     -5.55977     -6.66075      0.82378         0.000138      0.000815      0.000686
     -1.00756     -6.62366      6.95095         0.002205     -0.001302     -0.000377
     -4.08620     -8.42023      6.94557         0.000946      0.000927      0.000965
     -5.92384     -8.47553     10.86515         0.000193     -0.000414     -0.001249
     -2.78021     -2.81179     10.66696         0.000668      0.000676     -0.000186
     -0.30900     -4.98982      1.50765         0.000774     -0.000380      0.000859
     -5.64299     -4.44676     10.81638        -0.000997      0.000121     -0.001235
     -2.79331     -6.12069     10.72914        -0.000464     -0.000014     -0.001484
     -3.62609     -6.66478      1.41346         0.001328     -0.000270      0.001023
     -0.32574     -0.42667      1.55077         0.000019     -0.001134     -0.000069
     -3.34564     -2.63452      1.36482         0.000538      0.000178      0.001559
     -1.20691     -6.50795      4.68406        -0.000013     -0.001741     -0.002147
     -4.26085     -0.69860      4.65695         0.001079      0.000263     -0.000064
     -1.88451     -4.60521      7.55311        -0.000178      0.002439      0.002191
     -4.99905     -2.54219      7.55597        -0.000703     -0.000933      0.000018
     -1.99177     -8.46716      7.84854        -0.000338     -0.002651     -0.000770
     -5.06735     -6.56303      7.80976         0.000120      0.002415     -0.001152
     -4.18993     -4.54999      4.42105        -0.000087     -0.002310      0.001602
     -1.09969     -2.64605      4.38832        -0.000488      0.003485      0.000553
 -----------------------------------------------------------------------------------
    total drift:                               -0.000852      0.001156     -0.003012
```

The levels, in eV, are:

```
on the mesh  k = 0.3333 0.5000 0.0000  highest filled 1.7136  lowest empty 5.1568
on the mesh  k = 0.0000 0.0000 0.5000  highest filled 1.6641  lowest empty 4.6719
at an edge   k = 0.2500 0.3333 0.5000  highest filled 1.6776  lowest empty 4.9958
at an edge   k = 0.5000 0.0000 0.0000  highest filled 1.5057  lowest empty 4.6117
```

The gap is 4.6117 − 1.7136 = 2.8981 eV.

At a target of 1.50 GPa the points were:

```
point 1
DAV:  10    -0.231953725240E+03    0.45153E-06   -0.33288E-06  1400   0.664E-03
   1 F= -.23195373E+03 E0= -.23195373E+03  d E =-.703138E-19
  in kB      13.59625    13.94847    13.26125    -0.09319     0.02645     0.12002
  largest force 55.9 meV/Å
point 2
DAV:   9    -0.231945412241E+03    0.15212E-07   -0.10889E-06   912   0.409E-03
   1 F= -.23194541E+03 E0= -.23194541E+03  d E =-.348245E-17
  in kB      14.85654    14.97828    14.84004    -0.04532    -0.07294     0.09683
  largest force 21.4 meV/Å
point 3
DAV:   8    -0.231940699789E+03   -0.17904E-06   -0.78849E-07   816   0.317E-03
   1 F= -.23194070E+03 E0= -.23194070E+03  d E =-.709390E-17
  in kB      14.90831    14.93990    14.92588    -0.06262    -0.04125     0.11549
  largest force 3.1 meV/Å
```

The last point's cell, positions and forces are:

```
  volume of cell :      554.37
      direct lattice vectors                 reciprocal lattice vectors
    -6.109944384  0.000382770 -0.001224744    -0.163666824 -0.000070007 -0.003946730
     0.002625515 -7.697441138  0.027660092    -0.000004242 -0.129983243 -0.019463106
    -0.283640628 -1.765912550 11.793608178    -0.000016987  0.000304848  0.084836931

 POSITION                                       TOTAL-FORCE (eV/Angst)
 -----------------------------------------------------------------------------------
     -2.09691     -4.39729      5.15522        -0.000431     -0.001054      0.001301
     -5.15719     -2.64399      5.15586        -0.000618     -0.000331      0.000890
     -3.69373     -4.36526     11.17261        -0.000252      0.000041     -0.001357
     -5.49570     -6.51545      0.80658         0.000471     -0.000209      0.001816
     -0.97922     -6.48481      6.82534         0.000175      0.000977     -0.000975
     -4.02901     -8.23766      6.82335         0.000413      0.000081     -0.000274
     -5.85924     -8.30841     10.58449         0.000634      0.000371     -0.001531
     -2.76361     -2.72790     10.43759        -0.000515      0.000091      0.000137
     -0.30832     -4.84720      1.47568         0.000329     -0.000481      0.000951
     -5.62550     -4.36338     10.58120         0.000477      0.000019      0.000467
     -2.77083     -6.03407     10.50563        -0.000426      0.000423     -0.001371
     -3.56392     -6.51822      1.39785        -0.000284     -0.000287     -0.000363
     -0.31889     -0.45609      1.51385         0.000363     -0.000149      0.000066
     -3.32998     -2.57067      1.39471        -0.000332      0.000077      0.001289
     -1.19288     -6.39947      4.56232         0.000206     -0.002377     -0.000941
     -4.20848     -8.37162      4.55552        -0.000706      0.002545     -0.001475
     -1.88327     -4.48264      7.41828        -0.000153      0.002381      0.000615
     -4.97794     -2.50994      7.42368         0.001136     -0.002558      0.001176
     -1.94621     -8.32799      7.72665        -0.000032     -0.001167      0.000351
     -4.99014     -6.37289      7.67441         0.000061     -0.001224      0.002268
     -4.19598     -4.50884      4.30502        -0.000125      0.001287     -0.002832
     -1.13002     -2.55418      4.25369        -0.000390      0.001543     -0.000206
 -----------------------------------------------------------------------------------
    total drift:                               -0.000527      0.000814     -0.000708
```

The levels, in eV, are:

```
on the mesh  k = 0.3333 0.5000 0.0000  highest filled 2.2355  lowest empty 5.6808
on the mesh  k = 0.0000 0.0000 0.5000  highest filled 2.2136  lowest empty 5.1269
at an edge   k = 0.2500 0.3333 0.5000  highest filled 2.2153  lowest empty 5.4977
at an edge   k = 0.5000 0.0000 0.0000  highest filled 2.0388  lowest empty 5.0482
```

The gap is 5.0482 − 2.2355 = 2.8127 eV.

At a target of 2.00 GPa the points were:

```
point 1
DAV:  10    -0.231822602655E+03    0.22471E-06   -0.36869E-06  1448   0.691E-03
   1 F= -.23182260E+03 E0= -.23182260E+03  d E =-.848399E-15
  in kB      18.27758    19.08032    17.98938    -0.09107    -0.03907     0.15383
  largest force 77.6 meV/Å
point 2
DAV:   9    -0.231823730569E+03    0.22231E-07   -0.17363E-06  1016   0.493E-03
   1 F= -.23182373E+03 E0= -.23182373E+03  d E =-.112549E-12
  in kB      19.73004    20.00690    19.68014    -0.05315    -0.10241     0.07881
  largest force 29.0 meV/Å
point 3
DAV:   8    -0.231814878592E+03   -0.14478E-06   -0.11782E-06   840   0.379E-03
   1 F= -.23181488E+03 E0= -.23181488E+03  d E =-.266293E-12
  in kB      19.92508    19.96398    19.95863    -0.06019    -0.03406     0.14712
  largest force 5.8 meV/Å
```

The last point's cell, positions and forces are:

```
  volume of cell :      542.86
      direct lattice vectors                 reciprocal lattice vectors
    -6.085985893 -0.000023313  0.001373192    -0.164312831 -0.000060763 -0.004057223
     0.002066876 -7.630555165  0.030572734    -0.000003939 -0.131130921 -0.019681640
    -0.288168725 -1.755580790 11.696792487     0.000019300  0.000342753  0.085545443

 POSITION                                       TOTAL-FORCE (eV/Angst)
 -----------------------------------------------------------------------------------
     -2.10202     -4.36132      5.10867        -0.000946     -0.001074      0.002148
     -5.15053     -2.62524      5.11055        -0.000372      0.000086      0.001837
     -3.68883     -4.33299     11.08701        -0.000398     -0.000297     -0.001753
     -5.46989     -6.45850      0.80147         0.000373      0.000321      0.001824
     -0.96922     -6.43176      6.77824         0.000599      0.001057     -0.001586
     -4.00679     -8.16776      6.77763        -0.000048     -0.000277     -0.001131
     -5.83499     -8.24187     10.48404         0.000495      0.000286     -0.001270
     -2.75808     -2.69560     10.35527        -0.000498      0.000560      0.000367
     -0.30944     -4.79094      1.46410         0.000834     -0.001150      0.001086
     -5.61974     -4.33102     10.49513         0.000774      0.000215      0.000871
     -2.76261     -6.00042     10.42373        -0.000921      0.000957     -0.001472
     -3.53879     -6.46141      1.39262        -0.000631     -0.000550     -0.000736
     -0.31694     -0.46538      1.50079         0.000467     -0.000567     -0.000439
     -3.32436     -2.54871      1.40448        -0.000556     -0.000196      0.001278
     -1.18822     -6.35609      4.51730         0.000328     -0.005106     -0.001914
     -4.19142     -8.29515      4.51176         0.000476      0.004581     -0.001721
     -1.88318     -4.43707      7.36964         0.000057      0.005538      0.001637
     -4.96618     -2.49771      7.37643         0.000261     -0.004890      0.001537
     -1.92893     -8.27485      7.67980         0.000978     -0.001842      0.001017
     -4.96003     -6.30156      7.62504         0.001047      0.000698      0.001561
     -4.19726     -4.49157      4.26343        -0.001206     -0.000320     -0.002264
     -1.14244     -2.51820      4.20704        -0.001114      0.001970     -0.000876
 -----------------------------------------------------------------------------------
    total drift:                               -0.000536      0.001361      0.000005
```

The levels, in eV, are:

```
on the mesh  k = 0.3333 0.5000 0.0000  highest filled 2.4463  lowest empty 5.8926
on the mesh  k = 0.0000 0.0000 0.5000  highest filled 2.4363  lowest empty 5.3040
at an edge   k = 0.2500 0.3333 0.5000  highest filled 2.4333  lowest empty 5.7008
at an edge   k = 0.5000 0.0000 0.0000  highest filled 2.2550  lowest empty 5.2271
```

The gap is 5.2271 − 2.4463 = 2.7808 eV.

At a target of 4.00 GPa the points were:

```
point 1
DAV:  10    -0.231165519707E+03   -0.91967E-06   -0.43470E-06  1488   0.715E-03
   1 F= -.23116552E+03 E0= -.23116552E+03  d E =-.290157E-17
  in kB      37.85346    39.94021    37.14771    -0.08965     0.17210     0.23407
  largest force 134.3 meV/Å
point 2
DAV:   9    -0.231206203816E+03    0.24274E-06   -0.13897E-06   928   0.444E-03
   1 F= -.23120620E+03 E0= -.23120620E+03  d E =-.514988E-13
  in kB      39.26011    40.32566    39.40573    -0.13741    -0.01243     0.17143
  largest force 31.3 meV/Å
point 3
DAV:   8    -0.231195489877E+03   -0.10914E-05   -0.16617E-06   904   0.459E-03
   1 F= -.23119549E+03 E0= -.23119549E+03  d E =-.251182E-13
  in kB      39.77943    40.10039    39.97416    -0.07938    -0.01949     0.19630
  largest force 9.3 meV/Å
```

The last point's cell, positions and forces are:

```
  volume of cell :      509.04
      direct lattice vectors                 reciprocal lattice vectors
    -6.005172951 -0.002220209  0.008632531    -0.166529391 -0.000003893 -0.004378972
    -0.000799464 -7.427574752  0.037006157     0.000020640 -0.134734564 -0.020294648
    -0.300291600 -1.720418979 11.421420327     0.000125799  0.000436552  0.087623851

 POSITION                                       TOTAL-FORCE (eV/Angst)
 -----------------------------------------------------------------------------------
     -2.11549     -4.25007      4.97914        -0.002093      0.002412      0.002337
     -5.12403     -2.56617      4.98573        -0.000581     -0.002821      0.002053
     -3.67016     -4.23785     10.83887         0.001248      0.002783     -0.000315
     -5.38482     -6.28205      0.78895         0.000173     -0.000162      0.001256
     -0.93592     -6.26838      6.63900         0.001487     -0.001035     -0.001059
     -3.93248     -7.95437      6.64175        -0.001390      0.004036     -0.001307
     -5.74930     -8.02369     10.20153        -0.000576     -0.003104     -0.002210
     -2.73787     -2.59846     10.12286         0.000552      0.001562      0.000661
     -0.31741     -4.61972      1.43594         0.000966     -0.001317      0.000200
     -5.59865     -4.23113     10.24860        -0.000044      0.001218     -0.000654
     -2.73266     -5.89816     10.18355        -0.001032      0.000950     -0.000069
     -3.45656     -6.28861      1.38030        -0.000923     -0.001759     -0.000616
     -0.31129     -0.49180      1.45853        -0.000619     -0.002086     -0.000789
     -3.30460     -2.49490      1.42632        -0.000548      0.001211      0.000880
     -1.17698     -6.22115      4.38689         0.001372     -0.007347     -0.005604
     -4.13912     -8.06255      4.38442         0.002093      0.006061     -0.006280
     -1.87483     -4.29734      7.23124         0.000471      0.005999      0.006032
     -4.91786     -2.45776      7.24313        -0.001006     -0.006908      0.006060
     -1.87181     -8.11050      7.53966         0.002078     -0.005509      0.001745
     -4.85941     -6.08438      7.47634         0.000527      0.004404      0.000805
     -4.19733     -4.43601      4.15096        -0.000660     -0.004707     -0.001796
     -1.17947     -2.40789      4.07885        -0.001496      0.006121     -0.001333
 -----------------------------------------------------------------------------------
    total drift:                                0.000739      0.000774      0.002983
```

The levels, in eV, are:

```
on the mesh  k = 0.0000 0.0000 0.5000  highest filled 3.1565  lowest empty 5.8214
at an edge   k = 0.2500 0.3333 0.5000  highest filled 3.1380  lowest empty 6.3504
at an edge   k = 0.5000 0.0000 0.0000  highest filled 2.9535  lowest empty 5.8072
```

The gap is 5.8072 − 3.1565 = 2.6507 eV.

Together, the points are:

| pressure (GPa) | volume (Å³/atom) | energy (meV/atom) | a, b, c (Å) | space group | gap (eV) | Se–Si (Å) |
| --- | --- | --- | --- | --- | --- | --- |
| -0.500 | 29.301 | 2.83 | 6.2413, 8.1712, 12.7742 | P1 | 3.032 | 2.2865 |
| 0.000 | 27.623 | 0.00 | 6.1996, 7.9934, 12.4004 | P1 | 2.953 | 2.2822 |
| 0.500 | 26.600 | 1.53 | 6.1660, 7.8720, 12.1952 | P1 | 2.898 | 2.2784 |
| 1.504 | 25.199 | 10.00 | 6.1099, 7.6975, 11.9285 | P-1 | 2.813 | 2.2718 |
| 2.007 | 24.676 | 15.72 | 6.0860, 7.6306, 11.8313 | P-1 | 2.781 | 2.2687 |
| 4.009 | 23.138 | 43.87 | 6.0052, 7.4277, 11.5542 | P-1 | 2.651 | 2.2575 |

By 4.01 GPa the crystal's lengths have changed by -5.73% on average, and its mean bond lengths by -1.08% for Se–Si. The columns of bonds follow the same pairs of atoms at every pressure, those that at rest are within 1.2 times an atom's nearest distance and under 1 Å longer than the sum of the covalent radii, or else under 1.1 times that sum, counting only a cation's distances to anions. No kind of bond shortens nearly as much as the cell, so the volume is lost largely by bending or from the spaces between the polyhedra.

The Birch–Murnaghan equation of third order is P = (3K/2)(x⁷ − x⁵)[1 + (3/4)(K′ − 4)(x² − 1)], with x = (V₀/V)^(1/3). With V₀ held at 27.623 Å³/atom, a fit to 6 points gives K = 11.2 ± 0.1 GPa and K′ = 8.42 ± 0.15, where the error bars are the standard errors of the fit. It returns the pressures -0.513 0.000 0.496 1.499 1.998 4.014 GPa, and misses none by more than 0.013. The same equation fitted to the energies, with V₀ free, gives V₀ = 27.647 Å³/atom, K = 11.1 GPa and K′ = 8.49. A single crystal under pressure has the same stress everywhere, so K should equal Reuss's bound from the elastic tensor, which is 11.2 GPa.

The parabola through the three points nearest to zero pressure gives the gap a slope of -133.9 ± 20.6 meV/GPa. Against the logarithm of the volume the slope, which is the gap's deformation potential, is +1.41 ± 0.02 eV. The error bar is the largest change as further points join the fit.

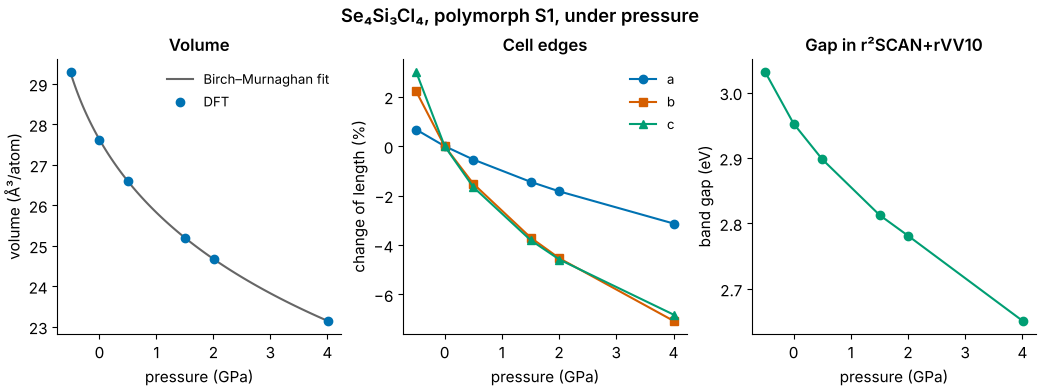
The volume of polymorph S1 against pressure (left), and the change in its cell's edges (middle) and its gap in DFT (right). That is the conventional P1 cell of these runs, whose a, b and c at rest are 6.20, 7.99 and 12.40 Å. At 4.01 GPa the volume is 16.2% smaller than at rest.

### As a strained film

The (0 0 1) planes are the lattice's most widely spaced, with the normal (0.00, 0.00, 1.00), and are the one orientation tried for a film. That plane is stretched or squeezed equally in all directions, as a substrate would hold it, with a positive misfit for a stretch, while the atoms, the thickness and the tilt of the cell's third axis relax. The cell is bulk crystal, with no surface or interface.

At a misfit of -3.0% the points were:

```
point 1
DAV:  10    -0.231999007535E+03    0.62128E-06   -0.64988E-06  1480   0.762E-03
   1 F= -.23199901E+03 E0= -.23199901E+03  d E =-.748573E-11
  in kB      18.20315     8.63359    -2.44190     0.42912    -0.10106    -0.08946
  largest force 51.1 meV/Å
point 2
DAV:   9    -0.232003623185E+03    0.33402E-06   -0.42741E-06  1432   0.659E-03
   1 F= -.23200362E+03 E0= -.23200362E+03  d E =-.458255E-11
  in kB      19.23455    10.41403    -0.13522     0.36592    -0.01478     0.06575
  largest force 10.0 meV/Å
point 3
DAV:   8    -0.232003752521E+03   -0.83540E-06   -0.14617E-06   896   0.361E-03
   1 F= -.23200375E+03 E0= -.23200375E+03  d E =-.583897E-11
  in kB      19.31224    10.43197    -0.04710     0.41906    -0.02225     0.10314
  largest force 4.4 meV/Å
```

The last point's cell, positions and forces are:

```
  volume of cell :      579.96
      direct lattice vectors                 reciprocal lattice vectors
    -6.013435473 -0.000677086 -0.039839865    -0.166276420 -0.000025153 -0.002697386
     0.001472050 -7.753593425 -0.018439146     0.000131652 -0.128930386 -0.017680375
    -0.201438059 -1.705192914 12.433258203    -0.000532604 -0.000191291  0.080394576

 POSITION                                       TOTAL-FORCE (eV/Angst)
 -----------------------------------------------------------------------------------
     -2.01990     -4.39885      5.42686         0.000468      0.001251      0.000821
     -5.02882     -2.60801      5.41439         0.000389     -0.000337      0.000387
     -3.54286     -4.34272     11.69108         0.000002     -0.001378     -0.001089
     -5.42622     -6.54552      0.82570         0.000392      0.001617      0.001342
     -0.92843     -6.48764      7.12933        -0.000438     -0.000615     -0.000931
     -3.93294     -8.27894      7.10181        -0.001128      0.000792     -0.000871
     -5.71609     -8.25283     11.23914        -0.003229      0.000398     -0.002917
     -2.63055     -2.69130     10.96111        -0.000065      0.000292     -0.000809
     -0.33129     -4.88690      1.57068         0.000919     -0.000114      0.000631
     -5.47451     -4.34043     11.09930        -0.000194      0.000388      0.001000
     -2.62477     -6.00120     10.98676        -0.000587     -0.000229     -0.001083
     -3.49477     -6.54782      1.41805         0.000991     -0.000759      0.000332
     -0.32671     -0.44322      1.61245         0.000346     -0.000482      0.001243
     -3.25188     -2.63429      1.27762         0.002022      0.000146      0.002222
     -1.10592     -6.40300      4.85863        -0.001769     -0.001983     -0.002141
     -4.10206     -8.36377      4.82694         0.001236      0.000895     -0.001816
     -1.84242     -4.48349      7.69761         0.001728      0.001675      0.001896
     -4.85996     -2.52306      7.68922        -0.000675     -0.001312      0.001934
     -1.86462     -8.34594      8.03035         0.000356     -0.000328      0.002355
     -4.87153     -6.42539      8.00726         0.001813      0.001169      0.000656
     -4.09026     -4.46160      4.50907        -0.002098     -0.001507     -0.000968
     -1.08380     -2.54055      4.52581        -0.000479      0.000422     -0.002193
 -----------------------------------------------------------------------------------
    total drift:                               -0.000895     -0.002512      0.000510
```

The levels, in eV, are:

```
on the mesh  k = 0.0000 0.0000 0.5000  highest filled 1.9225  lowest empty 4.7443
at an edge   k = 0.2500 0.3333 0.5000  highest filled 1.8888  lowest empty 5.0450
at an edge   k = 0.5000 0.0000 0.0000  highest filled 1.6616  lowest empty 4.7729
```

The gap is 4.7443 − 1.9225 = 2.8218 eV.

At a misfit of -1.5% the points were:

```
point 1
DAV:  10    -0.232122852470E+03    0.70835E-06   -0.51466E-06  1464   0.723E-03
   1 F= -.23212285E+03 E0= -.23212285E+03  d E =-.911196E-13
  in kB       8.01154     3.67005    -1.27141     0.21144    -0.05354    -0.05106
  largest force 26.0 meV/Å
point 2
DAV:   9    -0.232123972505E+03   -0.12856E-06   -0.11084E-06   928   0.367E-03
   1 F= -.23212397E+03 E0= -.23212397E+03  d E =-.129997E-12
  in kB       8.56050     4.53403    -0.09738     0.17483    -0.02420     0.06182
  largest force 4.3 meV/Å
```

The last point's cell, positions and forces are:

```
  volume of cell :      593.84
      direct lattice vectors                 reciprocal lattice vectors
    -6.106514853 -0.000727192 -0.023533192    -0.163747278 -0.000027290 -0.003178197
     0.001411362 -7.873538772 -0.005108921     0.000084630 -0.126995975 -0.018036086
    -0.239394084 -1.753995742 12.349139454    -0.000312011 -0.000052591  0.080963784

 POSITION                                       TOTAL-FORCE (eV/Angst)
 -----------------------------------------------------------------------------------
     -2.05189     -4.47585      5.40857         0.000944     -0.001174      0.001479
     -5.10799     -2.66793      5.40241         0.000626     -0.000821     -0.000053
     -3.63208     -4.42802     11.63774        -0.000743      0.002517     -0.000517
     -5.51333     -6.64823      0.83349         0.001380     -0.003493     -0.000556
     -0.97584     -6.60417      7.08558        -0.001142      0.000779     -0.001434
     -4.02608     -8.41303      7.06798        -0.001049      0.001001     -0.000033
     -5.84783     -8.41211     11.16276        -0.000066     -0.000798     -0.002209
     -2.71417     -2.78105     10.90273         0.000926      0.000141      0.000582
     -0.32159     -4.98461      1.55633        -0.000429      0.001395     -0.000529
     -5.56686     -4.42478     11.05206        -0.000489     -0.000881     -0.001567
     -2.71635     -6.09077     10.93927         0.000460     -0.001294      0.000403
     -3.57837     -6.65257      1.41844         0.000944      0.001349      0.001832
     -0.32642     -0.42107      1.59639        -0.000569     -0.000358      0.000319
     -3.29826     -2.66333      1.30850         0.000823      0.000380      0.003235
     -1.16610     -6.49222      4.81618         0.002433     -0.000341     -0.003530
     -4.19967     -8.53888      4.79442         0.000664      0.000916     -0.002635
     -1.86169     -4.58789      7.67804        -0.002637      0.000930      0.003122
     -4.93417     -2.54216      7.67590        -0.001651     -0.000846      0.002194
     -1.94003     -8.45733      7.98095         0.001343     -0.001507      0.001921
     -4.99018     -6.55730      7.95353         0.000186     -0.000267      0.001125
     -4.14399     -4.52364      4.51677        -0.000303      0.000628     -0.001030
     -1.08771     -2.62259      4.51340        -0.001649      0.001743     -0.002120
 -----------------------------------------------------------------------------------
    total drift:                                0.001276      0.000331      0.003163
```

The levels, in eV, are:

```
on the mesh  k = 0.3333 0.5000 0.0000  highest filled 1.6243  lowest empty 5.0293
on the mesh  k = 0.0000 0.0000 0.5000  highest filled 1.5975  lowest empty 4.5495
at an edge   k = 0.2500 0.3333 0.5000  highest filled 1.5940  lowest empty 4.8530
at an edge   k = 0.5000 0.0000 0.0000  highest filled 1.4009  lowest empty 4.5376
```

The gap is 4.5376 − 1.6243 = 2.9133 eV.

At a misfit of +1.5% the points were:

```
point 1
DAV:  10    -0.232129073320E+03    0.51904E-06   -0.50358E-06  1448   0.752E-03
   1 F= -.23212907E+03 E0= -.23212907E+03  d E =-.983431E-16
  in kB      -6.56501    -2.96244     0.82161    -0.36267    -0.05187     0.31568
  largest force 22.4 meV/Å
point 2
DAV:   9    -0.232130382381E+03    0.21592E-06   -0.42845E-07   912   0.245E-03
   1 F= -.23213038E+03 E0= -.23213038E+03  d E =-.107870E-16
  in kB      -7.05284    -3.59522    -0.03455    -0.27672    -0.00542     0.06193
  largest force 4.9 meV/Å
```

The last point's cell, positions and forces are:

```
  volume of cell :      621.62
      direct lattice vectors                 reciprocal lattice vectors
    -6.292520892 -0.000722104  0.002715598    -0.158920504 -0.000041256 -0.003911772
     0.001416825 -8.113308827  0.028007086     0.000006030 -0.123319239 -0.018819475
    -0.299386010 -1.859163244 12.182528731     0.000035411  0.000283515  0.082128901

 POSITION                                       TOTAL-FORCE (eV/Angst)
 -----------------------------------------------------------------------------------
     -2.09684     -4.63072      5.37350         0.001387      0.002411     -0.001094
     -5.24670     -2.78853      5.37276        -0.001341     -0.000277      0.000562
     -3.79995     -4.59666     11.53312         0.000445     -0.000368     -0.000308
     -5.67903     -6.87001      0.84595         0.000007     -0.000188     -0.000171
     -1.07527     -6.83848      7.00404        -0.000949     -0.001420      0.000152
     -4.21777     -8.68173      7.00588         0.000645      0.000409      0.000470
     -6.06568     -8.76236     11.00814         0.001286     -0.000362      0.000779
     -2.85580     -2.96621     10.79284        -0.000072     -0.000375     -0.001608
     -0.28857     -5.18769      1.51590         0.000297     -0.000428      0.000650
     -5.73380     -4.58223     10.93957         0.000206     -0.000366      0.000699
     -2.89599     -6.27657     10.85883        -0.000427      0.000080      0.000282
     -3.74512     -6.88512      1.43920        -0.000064     -0.000263     -0.001285
     -0.33293     -0.38487      1.55789         0.000292     -0.000278      0.001315
     -3.41422     -2.70723      1.37104        -0.000081      0.000848     -0.000867
     -1.27502     -6.67108      4.73786        -0.001143      0.002425      0.000504
     -4.39043     -0.77274      4.70931        -0.000251     -0.002422      0.000419
     -1.89680     -4.79789      7.63966         0.000645     -0.002467     -0.000455
     -5.07517     -2.58425      7.64122        -0.000290      0.002768      0.000449
     -2.10169     -8.67257      7.89442        -0.000623      0.000662     -0.003210
     -5.24087     -6.83295      7.86088        -0.002141      0.001034     -0.004186
     -4.22353     -4.63761      4.51854         0.001515     -0.000481      0.004670
     -1.07079     -2.79648      4.48282         0.000656     -0.000944      0.002232
 -----------------------------------------------------------------------------------
    total drift:                               -0.000655     -0.000306     -0.000361
```

The levels, in eV, are:

```
on the mesh  k = 0.3333 0.5000 0.5000  highest filled 1.1353  lowest empty 4.5790
on the mesh  k = 0.0000 0.0000 0.5000  highest filled 1.0300  lowest empty 4.1840
at an edge   k = 0.2500 0.3333 0.5000  highest filled 1.0807  lowest empty 4.4807
at an edge   k = 0.5000 0.0000 0.0000  highest filled 0.9323  lowest empty 4.1258
```

The gap is 4.1258 − 1.1353 = 2.9905 eV.

At a misfit of +3.0% the points were:

```
point 1
DAV:  10    -0.232041502524E+03    0.27658E-06   -0.57200E-06  1464   0.780E-03
   1 F= -.23204150E+03 E0= -.23204150E+03  d E =-.585096E-11
  in kB     -11.43036    -5.03250     1.65882    -0.82840    -0.08737     0.58705
  largest force 44.9 meV/Å
point 2
DAV:   9    -0.232046783748E+03    0.68264E-06   -0.26435E-06  1304   0.590E-03
   1 F= -.23204678E+03 E0= -.23204678E+03  d E =-.355305E-12
  in kB     -12.61545    -6.23794     0.09175    -0.39532    -0.02240     0.06719
  largest force 12.8 meV/Å
point 3
DAV:   6    -0.232047171559E+03    0.38855E-06   -0.76312E-06  1656   0.910E-03
   1 F= -.23204717E+03 E0= -.23204717E+03  d E =-.584783E-12
  in kB     -12.51969    -6.21104    -0.15820    -0.53940    -0.00953     0.01379
  largest force 4.5 meV/Å
```

The last point's cell, positions and forces are:

```
  volume of cell :      636.63
      direct lattice vectors                 reciprocal lattice vectors
    -6.385304130 -0.000685284  0.011553630    -0.156617109 -0.000052173 -0.004146455
     0.001576634 -8.233162896  0.044043441    -0.000021608 -0.121562465 -0.019152513
    -0.320260610 -1.909593295 12.120695957     0.000149368  0.000441776  0.082577061

 POSITION                                       TOTAL-FORCE (eV/Angst)
 -----------------------------------------------------------------------------------
     -2.11320     -4.70575      5.36583        -0.001457      0.001682     -0.001639
     -5.31066     -2.84767      5.36652        -0.000733     -0.001076     -0.002213
     -3.87638     -4.67744     11.49762         0.002088     -0.001926      0.000557
     -5.75238     -6.98305      0.85199        -0.001488      0.001442     -0.000937
     -1.12754     -6.95514      6.97021         0.002118     -0.001877      0.002450
     -4.31543     -8.81422      6.98116         0.000706      0.001547      0.002041
     -6.15745     -8.93749     10.95235         0.000623     -0.000124     -0.000181
     -2.91482     -3.06072     10.74940         0.001031      0.000123     -0.000127
     -0.25657     -5.28897      1.50055         0.000091     -0.001365     -0.000150
     -5.80930     -4.65118     10.90074        -0.001933     -0.000357      0.000023
     -2.98698     -6.37112     10.83807         0.000579      0.001774      0.000672
     -3.81935     -7.00953      1.44860         0.001665      0.000056      0.000421
     -0.33004     -0.36626      1.54411        -0.000453     -0.000276      0.000029
     -3.47142     -2.72197      1.39727        -0.000545     -0.000292     -0.000556
     -1.33483     -6.75968      4.70711         0.001588      0.001977     -0.002155
     -4.48343     -0.82629      4.67255        -0.003442     -0.002352     -0.000884
     -1.90544     -4.90107      7.62899        -0.002649     -0.002262      0.002141
     -5.14414     -2.60242      7.63107         0.003155      0.002085      0.000850
     -2.18688     -8.77561      7.86089        -0.002745      0.001229     -0.003312
     -5.37069     -6.97077      7.81883        -0.001180     -0.001976     -0.000737
     -4.25550     -4.69142      4.52934         0.001056      0.002770     -0.000181
     -1.05376     -2.88546      4.47488         0.001925     -0.000803      0.003887
 -----------------------------------------------------------------------------------
    total drift:                                0.001517     -0.000828      0.001590
```

The levels, in eV, are:

```
on the mesh  k = 0.3333 0.5000 0.5000  highest filled 0.9099  lowest empty 4.3393
on the mesh  k = 0.3333 0.0000 0.5000  highest filled 0.6865  lowest empty 3.9524
at an edge   k = 0.2500 0.3333 0.5000  highest filled 0.8530  lowest empty 4.2610
at an edge   k = 0.5000 0.0000 0.0000  highest filled 0.7151  lowest empty 3.9300
```

The gap is 3.9300 − 0.9099 = 3.0201 eV.

The stress that the unstrained cell keeps does work on any strain, which would favour one sign. So the strain energy is the energy less V₀ σ₀:ε, where ε is the whole strain of the relaxed cell. Together, the points are:

| misfit (%) | energy (meV/atom) | strain energy (meV/atom) | from the elastic tensor (meV/atom) | mean tension in the plane (GPa) | strain along the normal (%) | space group | gap (eV) |
| --- | --- | --- | --- | --- | --- | --- | --- |
| -3.0 | 7.13 | 7.07 | 6.16 | -1.497 | 1.43 | P-1 | 2.822 |
| -1.5 | 1.67 | 1.63 | 1.54 | -0.664 | 0.72 | P1 | 2.913 |
| 0.0 | 0.00 | 0.00 | 0.00 | 0.000 | 0.00 | P1 | 2.953 |
| 1.5 | 1.38 | 1.41 | 1.54 | 0.524 | -0.71 | P1 | 2.990 |
| 3.0 | 5.16 | 5.23 | 6.16 | 0.929 | -1.25 | P-1 | 3.020 |

The elastic tensor gives this plane a biaxial modulus M of 39.7 GPa, an energy of M e² per volume, and a strain along the normal of -0.43 e. The strain energies depart from that as the response stops being linear.

A strain can split a band edge or change which band it is, so the gap's slope is given for each side, from the unstrained point and the nearest other. For each 1% by which the misfit rises it is +26 ± 17 meV when squeezed and +25 ± 3 meV when stretched. The error bar is the change when the further point is used instead.

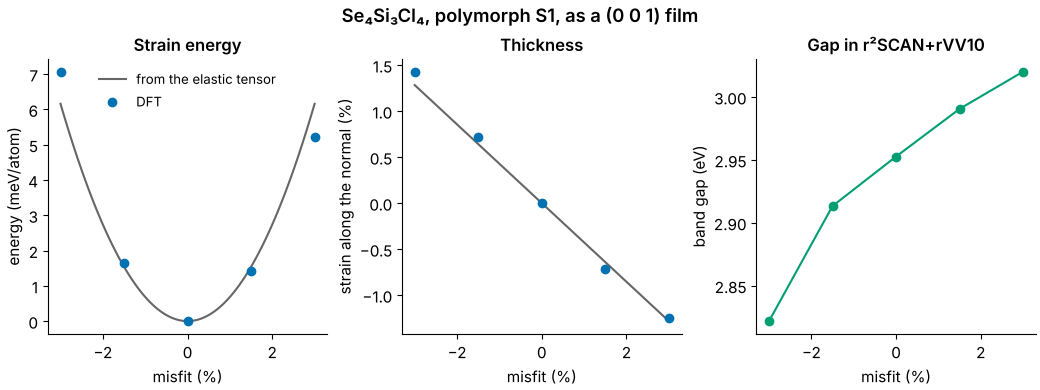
The strain energy of polymorph S1 when its (0 0 1) plane is stretched or squeezed equally in all directions (left), and its strain along the normal (middle) and its gap in DFT (right). The grey lines are what the elastic tensor predicts.

### How far to trust it

The error bars are those of the fits, and leave out the functional's error and the effect of temperature. These runs follow this polymorph alone, in its own cell and symmetry, so they would miss most transitions. These gaps are those of r²SCAN+rVV10, which are usually too small, so their changes mean more than their sizes.

Further known sources of error: the mesh of k-points or wave vectors.
